# The search for the structures of FrMnCl3

The nominal charges in FrMnCl3 are Fr +1, Mn +2 and Cl -1. A search relaxed 10317 starts, in cells of up to 60 atoms, and found 691 distinct states, numbered from the lowest. These energies come from the open learned potential PET-MAD (pet-mad-s v1.6.0), an open potential that learned r²SCAN, not from DFT, and are for static structures at zero pressure. They are in meV per atom above the lowest state. A structure is given by its space group, its conventional cell in Å and degrees, and one atom of each site, with its Wyckoff position and fractional coordinates. Wave vectors and meshes refer to the primitive cell that was calculated, which isn't always the one printed. An atom's neighbours are those within 1.2 times the distance of its nearest, with each distance scaled by the two atoms' covalent radii, and any within the sum of those radii.

## The course of the search

Of the states, 4 lie within 5 meV/atom of the lowest, 23 within 10, 198 within 25, 348 within 50 and 500 within 100. After the first search, 3 more lineages each began from starts of their own, and then all were merged. Before the merger the first search ended at +7.3 meV/atom, and the others at +1.5, +13.0 and +5.0. No start reached the lowest state directly: it came from changing or reordering another, so a lower state may well exist. Within 50 meV/atom of it, starts reached 348 states, 176 of them only once and 43 twice. By the Chao1 estimate about 350 more in that range were missed.

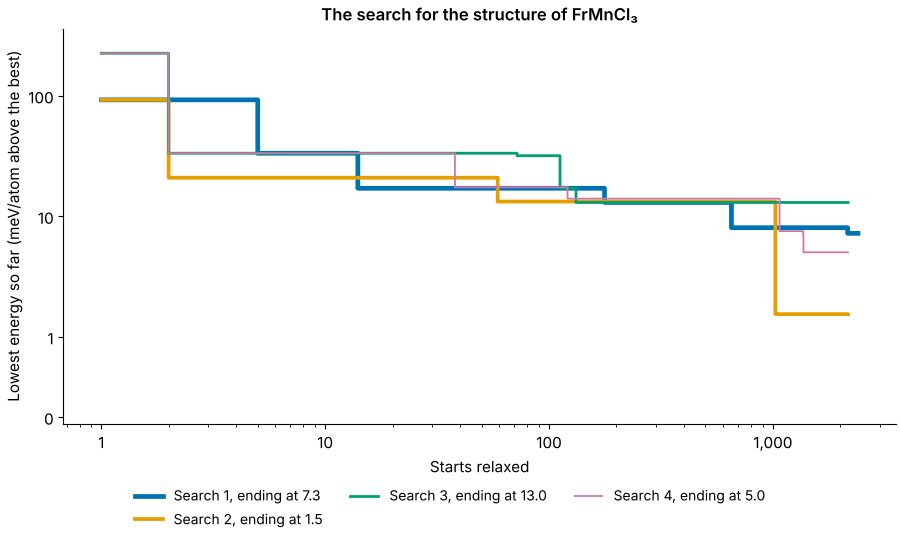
The lowest energy against the number of starts in 4 independent searches, which ended at 7.3, 1.5, 13.0 and 5.0 meV/atom above the lowest state. The curves use each state's final energy, so a curve can fall below the end that its search recorded. They were then merged, and 1,320 more starts, not shown, found nothing lower. The energy axis is linear up to 1 meV/atom and logarithmic above.

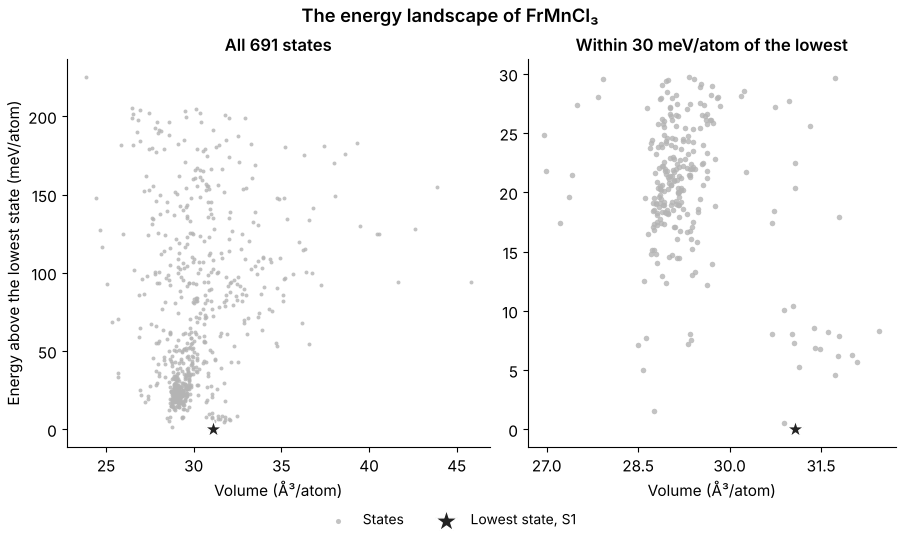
The energy and volume of the 691 states that the search relaxed fully, of which 254 lie within 30 meV/atom of the lowest. The lowest, S1, has space group P1 and 31.07 Å³/atom. Only the lower starts were followed to the end, so high states are under-counted.

## The low-lying structures

S8, with 15 atoms in the cell that was calculated:
P1; a 7.102, b 9.189, c 9.302, α 102.2, β 111.2, γ 112.6
Fr 0.640 0.022 0.196
Fr 0.222 0.801 0.609
Fr 0.124 0.272 0.950
Mn 0.378 0.261 0.450
Mn 0.553 0.351 0.723
Mn 0.592 0.537 0.612
Cl 0.655 0.431 0.387
Cl 0.604 0.145 0.568
Cl 0.751 0.826 0.645
Cl 0.149 0.145 0.569
Cl 0.614 0.254 0.948
Cl 0.207 0.430 0.386
Cl 0.487 0.573 0.826
Cl 0.135 0.024 0.185
Cl 0.936 0.573 0.824
Fr has 7 to 10 Cl at 3.47–3.87 Å; Mn has 5 Cl at 2.34–2.40 Å; Mn–Mn contacts of 2.15–2.18 Å.
Volume 31.78 Å³/atom. Energy +6.1 meV/atom.
By those neighbours, the Fr polyhedra share corners, edges and faces with one another and form a three-dimensional network; the Mn polyhedra share edges with one another and form isolated groups. All the bonds between cations and anions together form a three-dimensional network.

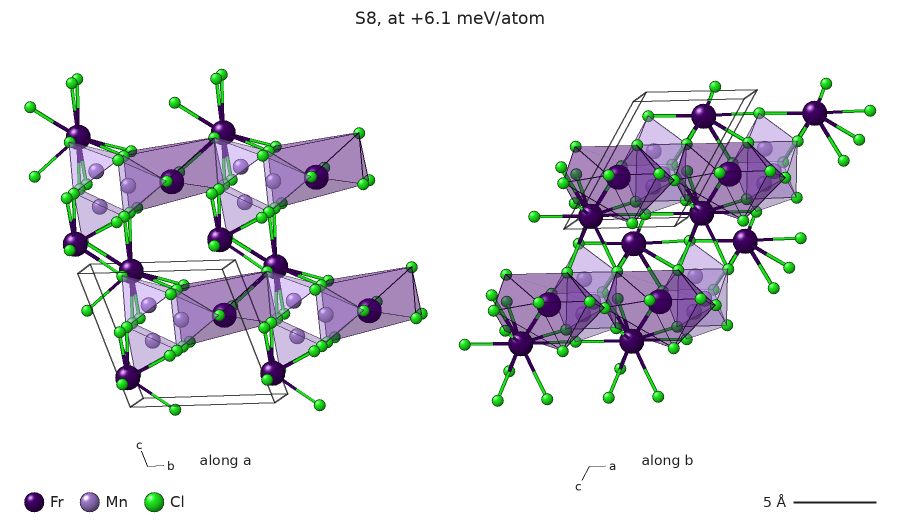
S8, at +6.1 meV/atom, seen along a (left) and along b (right), with its conventional cell outlined. Polyhedra are drawn round Fr and Mn where four to nine neighbours enclose it.

S10, with 15 atoms in the cell that was calculated:
P1; a 7.120, b 9.197, c 9.218, α 101.0, β 112.4, γ 112.8
Fr 0.662 0.056 0.206
Fr 0.240 0.838 0.586
Fr 0.164 0.317 0.958
Mn 0.409 0.305 0.455
Mn 0.595 0.402 0.733
Mn 0.624 0.581 0.611
Cl 0.679 0.470 0.384
Cl 0.643 0.195 0.581
Cl 0.776 0.865 0.630
Cl 0.189 0.195 0.582
Cl 0.668 0.314 0.968
Cl 0.232 0.469 0.384
Cl 0.528 0.623 0.829
Cl 0.160 0.064 0.192
Cl 0.977 0.623 0.827
Fr has 7 to 10 Cl at 3.45–4.05 Å; Mn has 5 Cl at 2.33–2.40 Å; Mn–Mn contacts of 2.15–2.18 Å.
Volume 31.48 Å³/atom. Energy +6.8 meV/atom.
By those neighbours, the Fr polyhedra share corners, edges and faces with one another and form a three-dimensional network; the Mn polyhedra share edges with one another and form isolated groups. All the bonds between cations and anions together form a three-dimensional network.

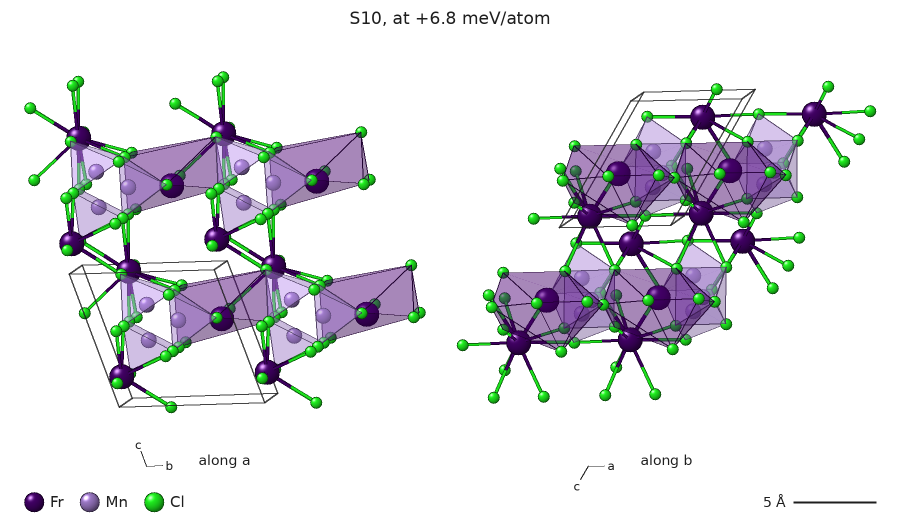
S10, at +6.8 meV/atom, seen along a (left) and along b (right), with its conventional cell outlined. Polyhedra are drawn round Fr and Mn where four to nine neighbours enclose it.

S12, with 20 atoms in the cell that was calculated:
P1; a 8.805, b 8.960, c 9.523, α 67.8, β 62.5, γ 60.7
Fr 0.964 0.074 0.025
Fr 0.938 0.573 0.525
Fr 0.633 0.669 0.114
Fr 0.585 0.168 0.613
Mn 0.207 0.953 0.474
Mn 0.366 0.453 0.974
Mn 0.235 0.594 0.844
Mn 0.328 0.093 0.344
Cl 0.668 0.348 0.822
Cl 0.163 0.847 0.322
Cl 0.050 0.592 0.112
Cl 0.244 0.093 0.612
Cl 0.129 0.423 0.815
Cl 0.632 0.924 0.317
Cl 0.370 0.732 0.896
Cl 0.003 0.231 0.394
Cl 0.963 0.868 0.752
Cl 0.414 0.369 0.253
Cl 0.375 0.155 0.065
Cl 0.405 0.657 0.566
Fr has 8 or 9 Cl at 3.35–3.99 Å; Mn has 5 Cl at 2.26–2.66 Å; Mn–Mn contacts of 1.78 Å.
Volume 28.50 Å³/atom. Energy +7.1 meV/atom.
By those neighbours, the Fr polyhedra share corners, edges and faces with one another and form a three-dimensional network; the Mn polyhedra share edges with one another and form chains. All the bonds between cations and anions together form a three-dimensional network.

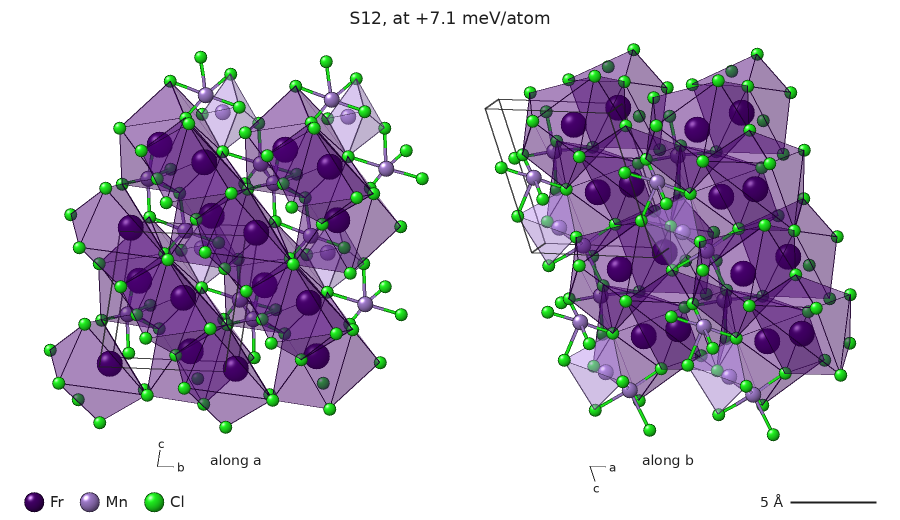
S12, at +7.1 meV/atom, seen along a (left) and along b (right), with its conventional cell outlined. Polyhedra are drawn round Fr and Mn where four to nine neighbours enclose it.

S13, with 20 atoms in the cell that was calculated:
P1; a 7.992, b 9.207, c 9.256, α 70.4, β 69.9, γ 71.5
Fr 0.166 0.936 0.258
Fr 0.183 0.416 0.744
Fr 0.819 0.582 0.254
Fr 0.836 0.063 0.741
Mn 0.444 0.831 0.679
Mn 0.496 0.699 0.857
Mn 0.503 0.301 0.144
Mn 0.556 0.169 0.322
Cl 0.217 0.318 0.134
Cl 0.577 0.295 0.485
Cl 0.423 0.705 0.515
Cl 0.782 0.682 0.866
Cl 0.420 0.560 0.170
Cl 0.286 0.102 0.499
Cl 0.714 0.900 0.500
Cl 0.580 0.440 0.831
Cl 0.812 0.257 0.129
Cl 0.587 0.030 0.143
Cl 0.412 0.971 0.858
Cl 0.188 0.742 0.872
Fr has 8 or 9 Cl at 3.36–4.01 Å; Mn has 5 Cl at 2.26–2.70 Å; Mn–Mn contacts of 1.78 Å.
Volume 29.32 Å³/atom. Energy +7.2 meV/atom.
By those neighbours, the Fr polyhedra share corners, edges and faces with one another and form a three-dimensional network; the Mn polyhedra share edges with one another and form chains. All the bonds between cations and anions together form a three-dimensional network.

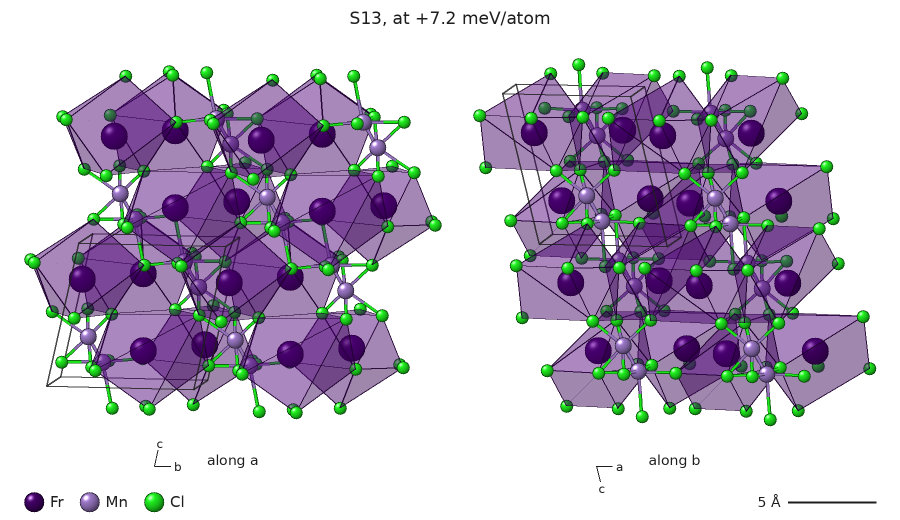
S13, at +7.2 meV/atom, seen along a (left) and along b (right), with its conventional cell outlined. Polyhedra are drawn round Fr.

S14, with 15 atoms in the cell that was calculated:
P1; a 7.117, b 9.051, c 9.180, α 118.5, β 112.8, γ 90.2
Fr 0.418 0.814 0.834
Fr 0.605 0.402 0.215
Fr 0.169 0.038 0.343
Mn 0.911 0.551 0.826
Mn 0.820 0.272 0.645
Mn 0.969 0.386 0.942
Cl 0.250 0.614 0.056
Cl 0.021 0.431 0.593
Cl 0.100 0.357 0.202
Cl 0.567 0.430 0.592
Cl 0.661 0.039 0.327
Cl 0.803 0.615 0.057
Cl 0.656 0.168 0.769
Cl 0.930 0.825 0.857
Cl 0.107 0.170 0.769
Fr has 9 or 10 Cl at 3.47–4.06 Å; Mn has 5 Cl at 2.34–2.41 Å; Mn–Mn contacts of 2.16–2.18 Å.
Volume 31.05 Å³/atom. Energy +7.3 meV/atom.
By those neighbours, the Fr polyhedra share corners, edges and faces with one another and form a three-dimensional network; the Mn polyhedra share edges with one another and form isolated groups. All the bonds between cations and anions together form a three-dimensional network.

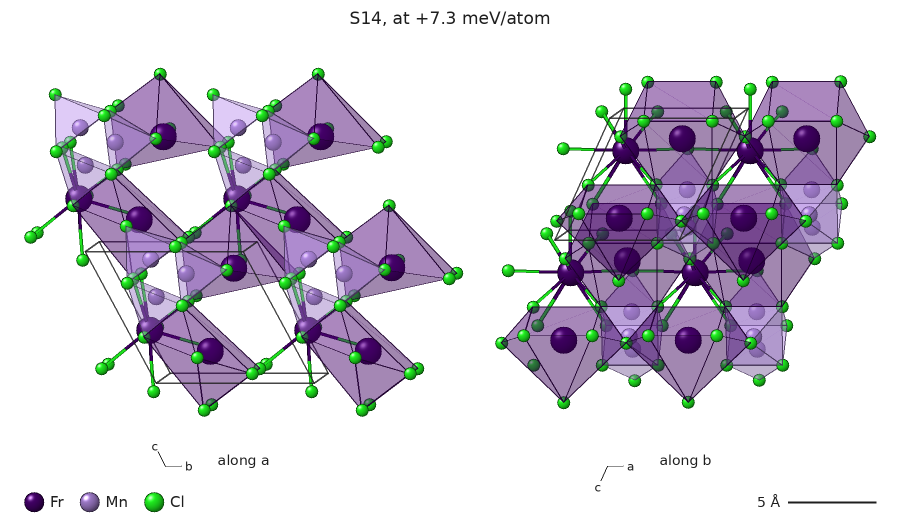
S14, at +7.3 meV/atom, seen along a (left) and along b (right), with its conventional cell outlined. Polyhedra are drawn round Fr and Mn where four to nine neighbours enclose it.

S17, with 45 atoms in the cell that was calculated:
P1; a 7.105, b 9.164, c 23.912, α 85.1, β 90.0, γ 67.3
Fr 0.504 0.952 0.935
Fr 0.185 0.596 0.797
Fr 0.503 0.954 0.684
Fr 0.156 0.618 0.602
Fr 0.835 0.263 0.464
Fr 0.159 0.621 0.351
Fr 0.851 0.286 0.268
Fr 0.529 0.930 0.130
Fr 0.849 0.288 0.017
Mn 0.925 0.113 0.850
Mn 0.927 0.110 0.759
Mn 0.816 0.334 0.796
Mn 0.577 0.779 0.517
Mn 0.580 0.776 0.426
Mn 0.468 0.001 0.463
Mn 0.270 0.447 0.183
Mn 0.272 0.444 0.092
Mn 0.160 0.668 0.129
Cl 0.609 0.304 0.871
Cl 0.776 0.956 0.810
Cl 0.677 0.613 0.785
Cl 0.232 0.956 0.810
Cl 0.010 0.939 0.684
Cl 0.055 0.303 0.871
Cl 0.058 0.299 0.725
Cl 0.999 0.963 0.938
Cl 0.609 0.299 0.725
Cl 0.260 0.970 0.537
Cl 0.429 0.622 0.477
Cl 0.326 0.279 0.452
Cl 0.884 0.622 0.477
Cl 0.665 0.605 0.351
Cl 0.707 0.969 0.538
Cl 0.711 0.966 0.392
Cl 0.651 0.629 0.605
Cl 0.262 0.965 0.392
Cl 0.952 0.637 0.203
Cl 0.121 0.290 0.143
Cl 0.020 0.947 0.118
Cl 0.576 0.290 0.143
Cl 0.355 0.273 0.017
Cl 0.398 0.637 0.204
Cl 0.403 0.633 0.058
Cl 0.344 0.297 0.271
Cl 0.954 0.633 0.058
Fr has 7 to 10 Cl at 3.48–3.92 Å; Mn has 5 Cl at 2.34–2.40 Å; Mn–Mn contacts of 2.17 Å.
Volume 31.79 Å³/atom. Energy +7.9 meV/atom.

S21, with 15 atoms in the cell that was calculated:
P1; a 7.157, b 9.177, c 9.178, α 61.9, β 67.2, γ 67.1
Fr 0.635 0.951 0.780
Fr 0.421 0.719 0.438
Fr 0.871 0.234 0.021
Mn 0.134 0.201 0.532
Mn 0.219 0.309 0.255
Mn 0.066 0.475 0.394
Cl 0.792 0.355 0.615
Cl 0.029 0.098 0.395
Cl 0.922 0.749 0.407
Cl 0.479 0.098 0.395
Cl 0.376 0.242 0.004
Cl 0.238 0.355 0.616
Cl 0.373 0.530 0.175
Cl 0.126 0.958 0.789
Cl 0.924 0.529 0.175
Fr has 8 or 10 Cl at 3.47–4.17 Å (uncounted ones from 4.17); Mn has 5 Cl at 2.33–2.39 Å; Mn–Mn contacts of 2.15–2.17 Å.
Volume 31.62 Å³/atom. Energy +8.2 meV/atom.

S22, with 15 atoms in the cell that was calculated:
P1; a 7.177, b 9.151, c 9.190, α 65.5, β 67.1, γ 67.1
Fr 0.370 0.235 0.940
Fr 0.592 0.538 0.194
Fr 0.137 0.985 0.657
Mn 0.868 0.474 0.707
Mn 0.789 0.742 0.598
Mn 0.947 0.586 0.438
Cl 0.215 0.377 0.557
Cl 0.969 0.621 0.806
Cl 0.099 0.537 0.177
Cl 0.522 0.621 0.805
Cl 0.630 0.003 0.652
Cl 0.767 0.378 0.557
Cl 0.645 0.802 0.382
Cl 0.868 0.232 0.946
Cl 0.089 0.803 0.382
Fr has 8 or 9 Cl at 3.53–3.80 Å; Mn has 5 Cl at 2.33–2.39 Å; Mn–Mn contacts of 2.16–2.17 Å.
Volume 32.45 Å³/atom. Energy +8.3 meV/atom.

S23, with 15 atoms in the cell that was calculated:
P1; a 7.168, b 9.067, c 9.229, α 99.5, β 112.8, γ 113.3
Fr 0.598 0.976 0.209
Fr 0.211 0.801 0.612
Fr 0.113 0.271 0.944
Mn 0.363 0.267 0.450
Mn 0.543 0.350 0.725
Mn 0.577 0.539 0.605
Cl 0.635 0.438 0.380
Cl 0.591 0.148 0.572
Cl 0.734 0.830 0.630
Cl 0.140 0.149 0.573
Cl 0.601 0.243 0.951
Cl 0.194 0.439 0.382
Cl 0.481 0.574 0.823
Cl 0.110 0.024 0.187
Cl 0.926 0.574 0.823
Fr has 7 to 10 Cl at 3.42–4.09 Å; Mn has 5 Cl at 2.34–2.40 Å; Mn–Mn contacts of 2.15–2.18 Å.
Volume 31.38 Å³/atom. Energy +8.5 meV/atom.

S25, with 15 atoms in the cell that was calculated:
P1; a 7.128, b 8.917, c 9.159, α 117.3, β 112.8, γ 90.0
Fr 0.460 0.056 0.922
Fr 0.689 0.808 0.379
Fr 0.199 0.319 0.397
Mn 0.943 0.302 0.887
Mn 0.852 0.410 0.706
Mn 0.999 0.581 0.997
Cl 0.833 0.457 0.110
Cl 0.601 0.197 0.657
Cl 0.134 0.857 0.265
Cl 0.053 0.196 0.655
Cl 0.697 0.345 0.395
Cl 0.278 0.456 0.108
Cl 0.135 0.630 0.821
Cl 0.960 0.055 0.920
Cl 0.688 0.632 0.824
Fr has 7 to 10 Cl at 3.43–3.97 Å; Mn has 5 Cl at 2.32–2.39 Å; Mn–Mn contacts of 2.16–2.18 Å.
Volume 31.04 Å³/atom. Energy +10.4 meV/atom.

S26, with 20 atoms in the cell that was calculated:
P1; a 8.050, b 8.291, c 10.404, α 105.0, β 105.1, γ 108.1
Fr 0.362 0.475 0.597
Fr 0.029 0.827 0.608
Fr 0.756 0.058 0.101
Fr 0.419 0.410 0.104
Mn 0.077 0.649 0.008
Mn 0.711 0.236 0.698
Mn 0.185 0.761 0.197
Mn 0.599 0.122 0.509
Cl 0.490 0.226 0.800
Cl 0.816 0.551 0.763
Cl 0.968 0.332 0.940
Cl 0.274 0.027 0.431
Cl 0.619 0.924 0.640
Cl 0.620 0.331 0.399
Cl 0.510 0.856 0.278
Cl 0.921 0.208 0.577
Cl 0.173 0.963 0.068
Cl 0.863 0.677 0.127
Cl 0.157 0.551 0.305
Cl 0.299 0.662 0.905
Fr has 7 or 8 Cl at 3.35–3.97 Å; Mn has 5 Cl at 2.28–2.58 Å; Mn–Mn contacts of 1.77–1.78 Å.
Volume 29.63 Å³/atom. Energy +12.2 meV/atom.

S27, with 60 atoms in the cell that was calculated:
P1; a 10.356, b 13.053, c 14.973, α 112.7, β 106.9, γ 95.2
Fr 0.386 0.393 0.679
Fr 0.523 0.031 0.999
Fr 0.613 0.753 0.671
Fr 0.125 0.752 0.661
Fr 0.706 0.689 0.357
Fr 0.853 0.379 0.627
Fr 0.958 0.043 0.341
Fr 0.460 0.008 0.313
Fr 0.021 0.039 0.006
Fr 0.184 0.733 0.310
Fr 0.290 0.404 0.019
Fr 0.785 0.383 0.994
Mn 0.559 0.032 0.616
Mn 0.112 0.085 0.724
Mn 0.203 0.046 0.637
Mn 0.041 0.406 0.374
Mn 0.860 0.359 0.300
Mn 0.387 0.415 0.363
Mn 0.507 0.337 0.321
Mn 0.397 0.722 0.022
Mn 0.220 0.675 0.939
Mn 0.768 0.727 0.043
Mn 0.866 0.689 0.960
Mn 0.734 0.077 0.703
Cl 0.196 0.025 0.849
Cl 0.516 0.853 0.487
Cl 0.359 0.528 0.281
Cl 0.913 0.514 0.462
Cl 0.060 0.881 0.496
Cl 0.726 0.047 0.842
Cl 0.323 0.215 0.791
Cl 0.967 0.491 0.262
Cl 0.610 0.393 0.221
Cl 0.282 0.553 0.494
Cl 0.161 0.306 0.274
Cl 0.393 0.963 0.678
Cl 0.441 0.286 0.436
Cl 0.834 0.210 0.147
Cl 0.713 0.798 0.919
Cl 0.279 0.867 0.060
Cl 0.377 0.174 0.178
Cl 0.087 0.323 0.482
Cl 0.613 0.514 0.470
Cl 0.362 0.739 0.866
Cl 0.992 0.723 0.840
Cl 0.639 0.873 0.140
Cl 0.543 0.596 0.975
Cl 0.729 0.242 0.345
Cl 0.836 0.669 0.169
Cl 0.178 0.493 0.821
Cl 0.051 0.157 0.602
Cl 0.618 0.223 0.738
Cl 0.740 0.522 0.825
Cl 0.412 0.697 0.167
Cl 0.982 0.858 0.115
Cl 0.709 0.097 0.549
Cl 0.327 0.077 0.515
Cl 0.976 0.223 0.824
Cl 0.885 0.953 0.664
Cl 0.061 0.612 0.011
Fr has 7 to 9 Cl at 3.32–4.12 Å (uncounted ones from 4.04); Mn has 5 Cl at 2.24–2.71 Å; Mn–Mn contacts of 1.77–1.78 Å.
Volume 28.96 Å³/atom. Energy +12.3 meV/atom.

S115, with 40 atoms in the cell that was calculated:
P1; a 7.491, b 12.905, c 14.048, α 116.6, β 104.1, γ 90.8
Fr 0.185 0.521 0.394
Fr 0.581 0.241 0.160
Fr 0.438 0.771 0.893
Fr 0.833 0.490 0.657
Fr 0.686 0.015 0.389
Fr 0.075 0.738 0.157
Fr 0.945 0.275 0.895
Fr 0.334 0.996 0.663
Mn 0.663 0.708 0.476
Mn 0.102 0.055 0.080
Mn 0.915 0.958 0.972
Mn 0.355 0.304 0.578
Mn 0.165 0.206 0.474
Mn 0.540 0.513 0.089
Mn 0.473 0.499 0.955
Mn 0.854 0.807 0.579
Cl 0.711 0.522 0.411
Cl 0.834 0.489 0.145
Cl 0.303 0.492 0.150
Cl 0.439 0.284 0.423
Cl 0.940 0.289 0.411
Cl 0.057 0.242 0.144
Cl 0.963 0.772 0.910
Cl 0.080 0.725 0.643
Cl 0.585 0.733 0.633
Cl 0.718 0.525 0.902
Cl 0.180 0.528 0.907
Cl 0.311 0.491 0.644
Cl 0.211 0.020 0.410
Cl 0.330 0.971 0.141
Cl 0.835 0.982 0.131
Cl 0.939 0.786 0.424
Cl 0.439 0.794 0.416
Cl 0.569 0.711 0.142
Cl 0.453 0.305 0.918
Cl 0.580 0.220 0.638
Cl 0.088 0.232 0.632
Cl 0.186 0.035 0.923
Cl 0.688 0.045 0.913
Cl 0.812 0.994 0.644
Fr has 12 Cl at 3.55–3.91 Å; Mn has 3 or 4 Cl at 2.22–2.67 Å (uncounted ones from 2.73); Mn–Mn contacts of 1.74–1.75 Å.
Volume 29.16 Å³/atom. Energy +20.3 meV/atom.
By those neighbours, the Fr polyhedra share corners and faces with one another and form a three-dimensional network; the Mn polyhedra share corners and edges with one another and form isolated groups. All the bonds between cations and anions together form a three-dimensional network.

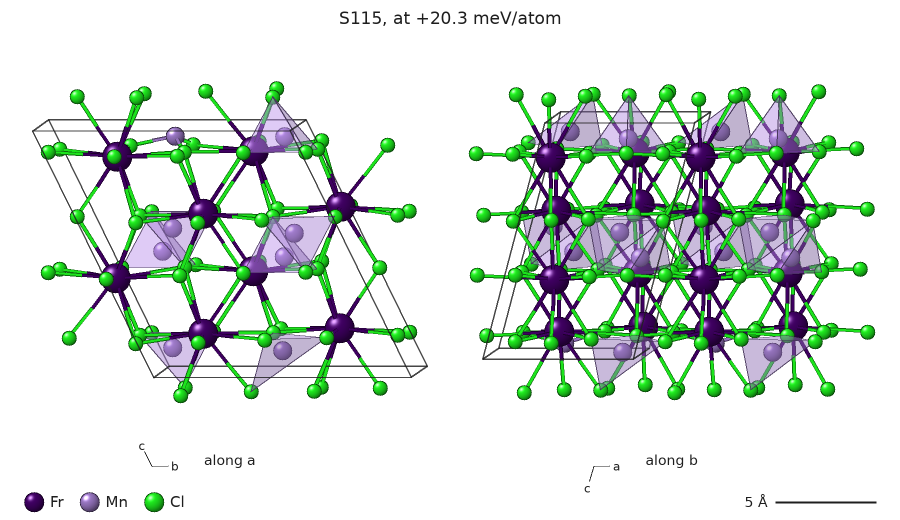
S115, at +20.3 meV/atom, seen along a (left) and along b (right), with its conventional cell outlined. Polyhedra are drawn round Mn where four to nine neighbours enclose it.

The lowest state's formation energy from the elements is -1.438 eV per atom. It lies at -7.9 meV/atom against the lowest mixture of the competing phases that were tried. At 0 K in this potential, FrMnCl3 is stable against decomposition into Mn and Fr3Mn2Cl9. In this potential, at 100, 200, 300, 450, 600, 750 and 900 K FrMnCl3 would not split into Fr3Mn2Cl9 and Mn.
